# Powder patterns and thermal motion: K12Mg4Zn3Sn5F36, polymorph S57

DFT here is VASP in r²SCAN+rVV10.

The nominal charges in K12Mg4Zn3Sn5F36 are K +1, Mg +2, Zn +2, Sn +2 and F -1.

The phonons here are calculated in the learned interatomic potential that was used for the structure search.

A powder pattern is how a laboratory would recognise the phase. The lines' places follow from the cell by Bragg's law, λ = 2d sin θ, and their strengths from the structure factor F = Σ f·exp(−2π² g·U·g)·exp(2πi g·r), summed over the atoms. Here g is the reciprocal vector of length 1/d, r an atom's place, U its tensor of mean square displacements, and f its scattering strength. For X-rays f starts at the atomic number and falls with sin θ/λ, and for neutrons it's a fixed length, which doesn't grow with the atomic number. Both come from standard tables for neutral, natural atoms. The wavelength is set to λ = 1.5406 Å (copper Kα₁) throughout.

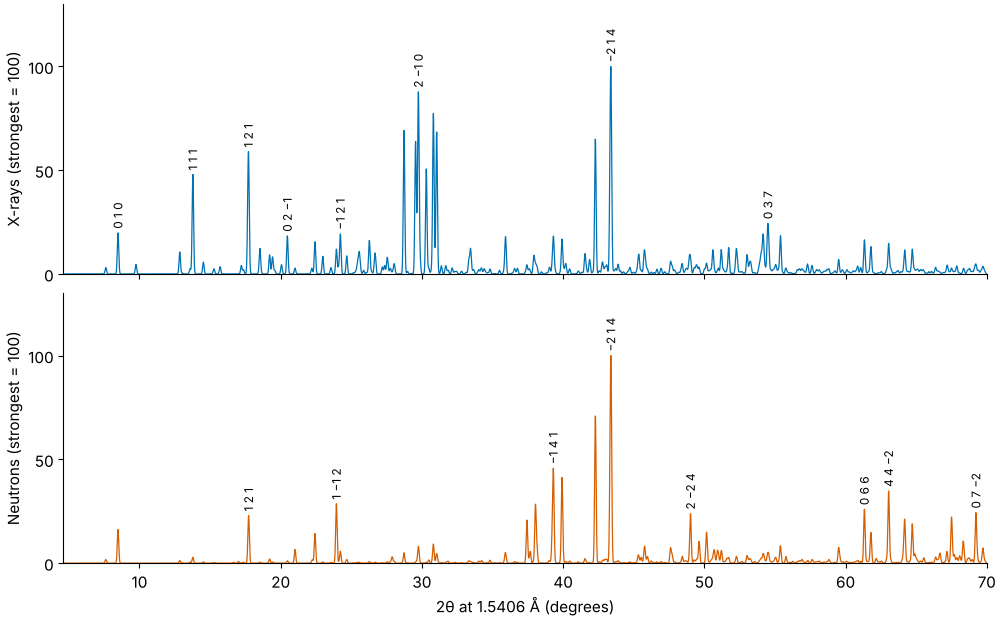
The calculated powder pattern of S57, for X-rays (top) and neutrons (bottom). Lines are given a full width of 0.12°, and some strong peaks are labelled, in the conventional cell of S57, by the reflection that adds the most at their top.

## Polymorph S57

DFT's static cell, in P1, has a = 7.062, b = 11.222 and c = 12.117 Å, with α = 72.3°, β = 80.2° and γ = 72.8°. The thermal strain comes from the learned potential's phonons in twelve strained cells. To first order it is the elastic compliance times Σ E·γ/V, where E is a mode's energy with its zero-point part, γ its Grüneisen tensor and V the volume. At 300 K that gives 0.97%, 1.00% and 0.92% along a, b and c. The cell then has a = 7.130, b = 11.335 and c = 12.229 Å, with α = 72.2°, β = 80.1° and γ = 72.7°, which is 2.8% larger in volume. The fractional coordinates are left as DFT's.

### Thermal motion

An atom of mass m has U = Σ E·e·e*/(m·ω²), averaged over the mesh's wave vectors and summed over the branches, where E is a mode's energy with its zero-point part and e the atom's part of its eigenvector. These come from the learned potential's harmonic phonons, on a mesh of 8×6×6. A finite mesh misses a little of the longest waves' motion. At 300 K the distinct sites have the following, in Å², with B = 8π²U for the mean.

| Element and Wyckoff letter | x | y | z | Least U | Middle | Greatest | Mean U | B |
| --- | --- | --- | --- | --- | --- | --- | --- | --- |
| F a | 0.5691 | 0.1589 | 0.8719 | 0.0084 | 0.0148 | 0.0199 | 0.0144 | 1.14 |
| F a | 0.1975 | 0.3863 | 0.6325 | 0.0077 | 0.0171 | 0.0189 | 0.0146 | 1.15 |
| F a | 0.6346 | 0.3210 | 0.3773 | 0.0071 | 0.0238 | 0.0321 | 0.0210 | 1.66 |
| F a | 0.3015 | 0.5265 | 0.1300 | 0.0069 | 0.0211 | 0.0299 | 0.0193 | 1.53 |
| F a | 0.7035 | 0.3824 | 0.1316 | 0.0076 | 0.0163 | 0.0224 | 0.0154 | 1.22 |
| F a | 0.1565 | 0.3073 | 0.8845 | 0.0075 | 0.0157 | 0.0161 | 0.0131 | 1.03 |
| F a | 0.6021 | 0.2333 | 0.6318 | 0.0073 | 0.0184 | 0.0211 | 0.0156 | 1.23 |
| F a | 0.2374 | 0.4547 | 0.3774 | 0.0081 | 0.0172 | 0.0220 | 0.0158 | 1.25 |
| F a | 0.2103 | 0.7896 | 0.0071 | 0.0098 | 0.0182 | 0.0248 | 0.0176 | 1.39 |
| F a | 0.2799 | 0.1284 | 0.7486 | 0.0094 | 0.0159 | 0.0182 | 0.0145 | 1.14 |
| F a | 0.7201 | 0.0509 | 0.5005 | 0.0101 | 0.0181 | 0.0269 | 0.0184 | 1.45 |
| F a | 0.3894 | 0.2685 | 0.2500 | 0.0096 | 0.0235 | 0.0280 | 0.0204 | 1.61 |
| F a | 0.9658 | 0.7534 | 0.8888 | 0.0093 | 0.0131 | 0.0255 | 0.0159 | 1.26 |
| F a | 0.3516 | 0.9427 | 0.5622 | 0.0120 | 0.0233 | 0.0261 | 0.0205 | 1.62 |
| F a | 0.1408 | 0.9768 | 0.2048 | 0.0108 | 0.0180 | 0.0224 | 0.0171 | 1.35 |
| F a | 0.1019 | 0.2307 | 0.1405 | 0.0087 | 0.0157 | 0.0214 | 0.0153 | 1.21 |
| F a | 0.4715 | 0.0949 | 0.0930 | 0.0088 | 0.0191 | 0.0346 | 0.0209 | 1.65 |
| F a | 0.9264 | 0.0167 | 0.8158 | 0.0102 | 0.0177 | 0.0506 | 0.0262 | 2.07 |
| F a | 0.0032 | 0.8531 | 0.6676 | 0.0103 | 0.0161 | 0.0740 | 0.0334 | 2.64 |
| F a | 0.0316 | 0.1641 | 0.3802 | 0.0090 | 0.0219 | 0.0332 | 0.0214 | 1.69 |
| F a | 0.0196 | 0.4919 | 0.0102 | 0.0073 | 0.0169 | 0.0202 | 0.0148 | 1.17 |
| F a | 0.6577 | 0.7157 | 0.7572 | 0.0087 | 0.0164 | 0.0197 | 0.0149 | 1.18 |
| F a | 0.0973 | 0.6475 | 0.5063 | 0.0104 | 0.0182 | 0.0284 | 0.0190 | 1.50 |
| F a | 0.8052 | 0.8587 | 0.3049 | 0.0109 | 0.0171 | 0.0247 | 0.0176 | 1.39 |
| F a | 0.7510 | 0.4549 | 0.8833 | 0.0077 | 0.0164 | 0.0166 | 0.0136 | 1.07 |
| F a | 0.3496 | 0.6871 | 0.6387 | 0.0090 | 0.0175 | 0.0235 | 0.0167 | 1.32 |
| F a | 0.8314 | 0.6011 | 0.3717 | 0.0092 | 0.0146 | 0.0233 | 0.0157 | 1.24 |
| F a | 0.5655 | 0.9068 | 0.9500 | 0.0118 | 0.0156 | 0.0214 | 0.0163 | 1.28 |
| F a | 0.9116 | 0.6688 | 0.1404 | 0.0082 | 0.0196 | 0.0282 | 0.0186 | 1.47 |
| F a | 0.3338 | 0.6027 | 0.8872 | 0.0074 | 0.0169 | 0.0218 | 0.0154 | 1.21 |
| F a | 0.7803 | 0.5314 | 0.6257 | 0.0081 | 0.0175 | 0.0191 | 0.0149 | 1.18 |
| F a | 0.4767 | 0.7439 | 0.4193 | 0.0093 | 0.0192 | 0.0363 | 0.0216 | 1.71 |
| F a | 0.8388 | 0.1970 | 0.0026 | 0.0091 | 0.0164 | 0.0235 | 0.0163 | 1.29 |
| F a | 0.4677 | 0.4196 | 0.7567 | 0.0073 | 0.0160 | 0.0187 | 0.0140 | 1.10 |
| F a | 0.9320 | 0.3269 | 0.5180 | 0.0088 | 0.0175 | 0.0235 | 0.0166 | 1.31 |
| F a | 0.5473 | 0.5738 | 0.2575 | 0.0094 | 0.0235 | 0.0330 | 0.0219 | 1.73 |
| Mg a | 0.3732 | 0.2707 | 0.7557 | 0.0074 | 0.0076 | 0.0080 | 0.0077 | 0.61 |
| Mg a | 0.4702 | 0.4216 | 0.2515 | 0.0066 | 0.0080 | 0.0086 | 0.0077 | 0.61 |
| Mg a | 0.1204 | 0.6350 | 0.0169 | 0.0075 | 0.0079 | 0.0085 | 0.0080 | 0.63 |
| Mg a | 0.9274 | 0.3440 | 0.0082 | 0.0071 | 0.0076 | 0.0079 | 0.0075 | 0.59 |
| K a | 0.7809 | 0.1119 | 0.2554 | 0.0144 | 0.0174 | 0.0231 | 0.0183 | 1.44 |
| K a | 0.2127 | 0.0454 | 0.9816 | 0.0134 | 0.0163 | 0.0190 | 0.0162 | 1.28 |
| K a | 0.3261 | 0.1939 | 0.5076 | 0.0139 | 0.0163 | 0.0196 | 0.0166 | 1.31 |
| K a | 0.1613 | 0.7248 | 0.2547 | 0.0143 | 0.0162 | 0.0253 | 0.0186 | 1.47 |
| K a | 0.6180 | 0.6545 | 0.9948 | 0.0146 | 0.0173 | 0.0230 | 0.0183 | 1.45 |
| K a | 0.0485 | 0.5738 | 0.7581 | 0.0137 | 0.0160 | 0.0184 | 0.0160 | 1.27 |
| K a | 0.7198 | 0.7988 | 0.5287 | 0.0152 | 0.0170 | 0.0225 | 0.0182 | 1.44 |
| K a | 0.6320 | 0.9633 | 0.7279 | 0.0118 | 0.0155 | 0.0239 | 0.0171 | 1.35 |
| K a | 0.9697 | 0.4167 | 0.2574 | 0.0112 | 0.0149 | 0.0194 | 0.0152 | 1.20 |
| K a | 0.4360 | 0.3449 | 0.0018 | 0.0124 | 0.0141 | 0.0173 | 0.0146 | 1.15 |
| K a | 0.8793 | 0.2740 | 0.7556 | 0.0128 | 0.0145 | 0.0167 | 0.0147 | 1.16 |
| K a | 0.5032 | 0.4970 | 0.5101 | 0.0135 | 0.0150 | 0.0189 | 0.0158 | 1.25 |
| Zn a | 0.8017 | 0.2004 | 0.4980 | 0.0069 | 0.0082 | 0.0088 | 0.0080 | 0.63 |
| Zn a | 0.5603 | 0.5713 | 0.7576 | 0.0070 | 0.0071 | 0.0084 | 0.0075 | 0.59 |
| Zn a | 0.0147 | 0.4940 | 0.5044 | 0.0071 | 0.0076 | 0.0082 | 0.0076 | 0.60 |
| Sn a | 0.1827 | 0.8583 | 0.7990 | 0.0092 | 0.0126 | 0.0160 | 0.0126 | 1.00 |
| Sn a | 0.7409 | 0.0011 | 0.9965 | 0.0087 | 0.0107 | 0.0135 | 0.0109 | 0.86 |
| Sn a | 0.1938 | 0.8444 | 0.5031 | 0.0078 | 0.0111 | 0.0134 | 0.0108 | 0.85 |
| Sn a | 0.2936 | 0.0800 | 0.2617 | 0.0078 | 0.0084 | 0.0112 | 0.0092 | 0.72 |
| Sn a | 0.6489 | 0.7573 | 0.2475 | 0.0080 | 0.0093 | 0.0111 | 0.0094 | 0.74 |

| T (K) | Mean U of F | Mean U of Mg | Mean U of K | Mean U of Zn | Mean U of Sn |
| --- | --- | --- | --- | --- | --- |
| 0 | 0.0048 | 0.0025 | 0.0037 | 0.0018 | 0.0016 |
| 100 | 0.0075 | 0.0036 | 0.0064 | 0.0030 | 0.0038 |
| 200 | 0.0124 | 0.0055 | 0.0114 | 0.0053 | 0.0071 |
| 300 | 0.0177 | 0.0077 | 0.0166 | 0.0077 | 0.0106 |
| 400 | 0.0233 | 0.0100 | 0.0220 | 0.0102 | 0.0140 |
| 600 | 0.0344 | 0.0147 | 0.0327 | 0.0151 | 0.0210 |
| 900 | 0.0514 | 0.0218 | 0.0490 | 0.0226 | 0.0315 |

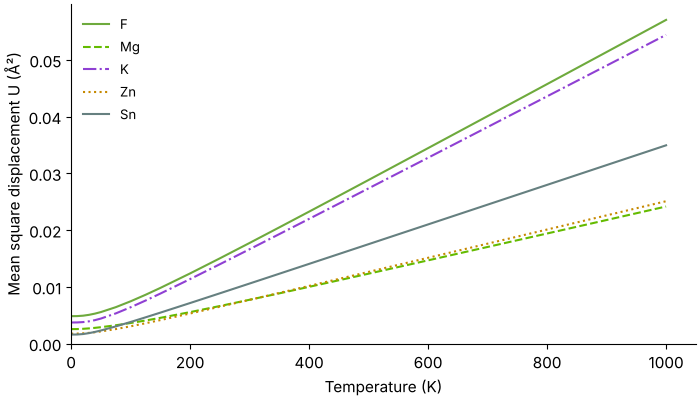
The harmonic mean square displacement along one direction in S57, averaged over directions and over each element's atoms. What remains at 0 K is zero-point motion.

### The strongest X-ray line, worked through

For 2 −1 0, d = 3.0003 Å, so 2θ = 29.75° and sin θ/λ = 0.1667 per Å. Each element's sum is over its atoms in the calculated cell of 60, and holds their phases and thermal factors.

| Element | f (electrons) | Sum, real part | Imaginary part |
| --- | --- | --- | --- |
| F | 7.28 | 7.040 | 1.287 |
| Mg | 9.21 | −3.702 | −0.639 |
| K | 14.74 | −9.877 | −0.046 |
| Zn | 25.49 | −2.702 | 0.046 |
| Sn | 42.29 | −4.818 | −0.478 |

Adding f times each sum gives |F| = 401.4 electrons. The line's strength is |F|² times the number of equivalent reflections, 2, times the Lorentz and polarisation factor (1 + cos²2θ)/(sin²θ·cos θ) = 27.5. Neutrons have the same form without the factor 1 + cos²2θ.

### Lines

From 2θ = 3.1° to 70°, 321 distinct reflections reach 1% of the strongest for X-rays or for neutrons. These are the 150 strongest. Reflections that overlap are listed apart.

| h k l | d (Å) | 2θ (°) | Equivalents | X-ray F (electrons) | X-ray strength (strongest = 100) | Neutron F (fm) | Neutron strength (strongest = 100) |
| --- | --- | --- | --- | --- | --- | --- | --- |
| 0 0 1 | 11.5989 | 7.62 | 2 | 19.5 | 3.9 | 7.6 | 2.2 |
| 0 1 0 | 10.4179 | 8.48 | 2 | 55.0 | 24.8 | 26.0 | 20.6 |
| 0 1 1 | 9.0619 | 9.75 | 2 | 30.4 | 5.7 | 2.1 | 0.1 |
| 0 1 −1 | 6.8816 | 12.85 | 2 | 61.3 | 13.3 | 10.9 | 1.6 |
| 1 1 0 | 6.5143 | 13.58 | 2 | 31.6 | 3.2 | 7.8 | 0.7 |
| 1 1 1 | 6.4210 | 13.78 | 2 | 139.8 | 60.0 | 17.6 | 3.6 |
| 1 0 1 | 6.0946 | 14.52 | 2 | 50.9 | 7.1 | 8.7 | 0.8 |
| 0 0 2 | 5.7995 | 15.27 | 2 | 34.0 | 2.9 | 5.9 | 0.3 |
| 1 0 −1 | 5.6371 | 15.71 | 2 | 43.4 | 4.4 | 1.7 | 0.0 |
| 1 1 −1 | 5.1475 | 17.21 | 2 | 51.1 | 5.1 | 3.5 | 0.1 |
| 1 1 2 | 5.0119 | 17.68 | 2 | 117.2 | 25.3 | 5.7 | 0.2 |
| 1 2 1 | 4.9991 | 17.73 | 2 | 173.0 | 54.9 | 64.1 | 29.0 |
| −1 1 1 | 4.7877 | 18.52 | 2 | 79.0 | 10.5 | 7.4 | 0.4 |
| 1 2 0 | 4.7785 | 18.55 | 2 | 59.0 | 5.8 | 7.2 | 0.3 |
| 1 0 2 | 4.6152 | 19.22 | 2 | 86.0 | 11.5 | 20.4 | 2.5 |
| 0 1 −2 | 4.5699 | 19.41 | 2 | 59.1 | 5.3 | 5.9 | 0.2 |
| 1 −1 1 | 4.5635 | 19.44 | 2 | 59.3 | 5.3 | 9.7 | 0.6 |
| 1 2 2 | 4.4237 | 20.06 | 2 | 62.8 | 5.6 | 3.8 | 0.1 |
| 0 2 −1 | 4.3344 | 20.47 | 2 | 129.8 | 23.0 | 16.4 | 1.4 |
| 1 0 −2 | 4.2242 | 21.01 | 2 | 52.5 | 3.6 | 40.8 | 8.4 |
| 1 2 −1 | 4.0019 | 22.20 | 2 | 52.8 | 3.2 | 8.5 | 0.3 |
| −1 1 2 | 3.9612 | 22.43 | 2 | 131.4 | 19.5 | 63.8 | 18.2 |
| 0 0 3 | 3.8663 | 22.98 | 2 | 87.4 | 8.2 | 12.7 | 0.7 |
| 1 1 3 | 3.7734 | 23.56 | 2 | 61.6 | 3.9 | 11.1 | 0.5 |
| 1 −1 2 | 3.7136 | 23.94 | 2 | 123.2 | 14.9 | 96.1 | 36.4 |
| 1 −2 0 | 3.6900 | 24.10 | 2 | 64.4 | 4.0 | 10.0 | 0.4 |
| 1 3 1 | 3.6710 | 24.22 | 2 | 18.3 | 0.3 | 40.8 | 6.4 |
| −1 2 1 | 3.6708 | 24.23 | 2 | 156.9 | 23.6 | 15.2 | 0.9 |
| 0 2 3 | 3.6052 | 24.67 | 2 | 95.6 | 8.4 | 21.5 | 1.7 |
| 1 0 3 | 3.4956 | 25.46 | 2 | 79.2 | 5.4 | 9.6 | 0.3 |
| 1 3 0 | 3.4826 | 25.56 | 2 | 115.2 | 11.4 | 12.0 | 0.5 |
| 0 3 0 | 3.4726 | 25.63 | 2 | 66.7 | 3.8 | 2.2 | 0.0 |
| 2 0 0 | 3.3893 | 26.27 | 2 | 154.8 | 19.4 | 16.9 | 0.9 |
| 0 1 −3 | 3.3423 | 26.65 | 2 | 88.1 | 6.1 | 6.1 | 0.1 |
| −1 2 2 | 3.3362 | 26.70 | 2 | 95.2 | 7.1 | 7.0 | 0.2 |
| 2 1 2 | 3.2767 | 27.19 | 2 | 75.2 | 4.3 | 10.0 | 0.3 |
| 2 2 0 | 3.2572 | 27.36 | 2 | 82.4 | 5.0 | 5.8 | 0.1 |
| 1 0 −3 | 3.2362 | 27.54 | 2 | 111.6 | 9.1 | 15.9 | 0.8 |
| 2 2 2 | 3.2105 | 27.77 | 2 | 68.3 | 3.4 | 15.5 | 0.7 |
| 2 1 −1 | 3.1961 | 27.89 | 2 | 34.1 | 0.8 | 36.1 | 3.8 |
| −1 1 3 | 3.1830 | 28.01 | 2 | 70.6 | 3.5 | 15.6 | 0.7 |
| 2 0 −1 | 3.1777 | 28.06 | 2 | 70.0 | 3.4 | 13.7 | 0.5 |
| 0 3 −1 | 3.1044 | 28.73 | 2 | 359.7 | 86.5 | 47.8 | 6.4 |
| 0 3 3 | 3.0206 | 29.55 | 2 | 352.9 | 78.5 | 15.0 | 0.6 |
| 0 1 4 | 3.0115 | 29.64 | 2 | 94.1 | 5.5 | 17.3 | 0.8 |
| 1 1 −3 | 3.0057 | 29.70 | 2 | 151.5 | 14.3 | 13.6 | 0.5 |
| 2 −1 0 | 3.0003 | 29.75 | 2 | 401.4 | 100.0 | 61.7 | 9.9 |
| 1 −1 3 | 2.9898 | 29.86 | 2 | 120.0 | 8.9 | 11.2 | 0.3 |
| 2 2 −1 | 2.9466 | 30.31 | 2 | 316.1 | 59.6 | 9.0 | 0.2 |
| 1 −2 2 | 2.9297 | 30.49 | 2 | 76.4 | 3.4 | 28.1 | 2.0 |
| 0 0 4 | 2.8997 | 30.81 | 2 | 401.3 | 92.7 | 66.9 | 10.9 |
| 2 3 2 | 2.8949 | 30.86 | 2 | 90.9 | 4.7 | 16.6 | 0.7 |
| 2 2 3 | 2.8784 | 31.04 | 2 | 386.9 | 84.8 | 47.7 | 5.5 |
| −1 3 1 | 2.8487 | 31.38 | 2 | 94.2 | 4.9 | 12.4 | 0.4 |
| 2 3 0 | 2.8227 | 31.67 | 2 | 83.3 | 3.8 | 12.8 | 0.4 |
| 2 1 −2 | 2.7820 | 32.15 | 2 | 74.9 | 2.9 | 5.3 | 0.1 |
| 2 3 3 | 2.6867 | 33.32 | 2 | 117.1 | 6.7 | 25.5 | 1.4 |
| 1 4 0 | 2.6770 | 33.45 | 2 | 157.7 | 12.0 | 9.5 | 0.2 |
| 0 4 0 | 2.6045 | 34.41 | 2 | 82.0 | 3.1 | 5.3 | 0.1 |
| 2 4 2 | 2.4995 | 35.90 | 2 | 125.6 | 6.5 | 48.6 | 4.3 |
| 2 4 1 | 2.4986 | 35.91 | 2 | 88.9 | 3.3 | 13.6 | 0.3 |
| 1 −2 3 | 2.4974 | 35.93 | 2 | 177.2 | 12.9 | 28.7 | 1.5 |
| 2 0 −3 | 2.4427 | 36.76 | 2 | 93.8 | 3.5 | 17.5 | 0.5 |
| 1 2 5 | 2.4004 | 37.44 | 2 | 118.7 | 5.3 | 124.4 | 26.3 |
| 1 1 5 | 2.3859 | 37.67 | 2 | 38.5 | 0.6 | 62.6 | 6.6 |
| 1 4 4 | 2.3711 | 37.91 | 2 | 130.0 | 6.2 | 12.6 | 0.3 |
| 3 1 1 | 2.3637 | 38.04 | 2 | 97.6 | 3.5 | 144.4 | 34.4 |
| 3 2 1 | 2.3575 | 38.14 | 2 | 109.7 | 4.4 | 73.5 | 8.9 |
| 3 2 0 | 2.3048 | 39.05 | 2 | 93.1 | 3.0 | 20.2 | 0.6 |
| 1 3 5 | 2.2949 | 39.22 | 2 | 94.4 | 3.0 | 91.5 | 13.1 |
| −1 4 1 | 2.2902 | 39.31 | 2 | 236.2 | 18.9 | 186.6 | 54.1 |
| 2 3 −2 | 2.2873 | 39.36 | 2 | 106.3 | 3.8 | 20.1 | 0.6 |
| 1 3 −3 | 2.2565 | 39.92 | 2 | 239.5 | 18.8 | 181.1 | 49.6 |
| 1 −4 0 | 2.2426 | 40.18 | 2 | 127.7 | 5.3 | 19.7 | 0.6 |
| 3 0 2 | 2.1721 | 41.54 | 2 | 151.4 | 6.9 | 39.0 | 2.1 |
| 3 3 0 | 2.1714 | 41.56 | 2 | 126.4 | 4.8 | 19.1 | 0.5 |
| 1 5 0 | 2.1564 | 41.86 | 2 | 125.8 | 4.7 | 11.3 | 0.2 |
| 0 5 2 | 2.1547 | 41.89 | 2 | 100.6 | 3.0 | 1.2 | 0.0 |
| 2 5 2 | 2.1358 | 42.28 | 2 | 529.1 | 80.5 | 256.0 | 89.5 |
| 2 0 −4 | 2.1121 | 42.78 | 2 | 110.8 | 3.4 | 16.3 | 0.4 |
| 1 4 5 | 2.1100 | 42.82 | 2 | 102.5 | 2.9 | 34.1 | 1.6 |
| −1 2 5 | 2.1038 | 42.96 | 2 | 113.7 | 3.6 | 40.3 | 2.2 |
| 1 −3 3 | 2.0978 | 43.08 | 2 | 134.8 | 5.0 | 41.2 | 2.2 |
| 2 −1 4 | 2.0865 | 43.33 | 2 | 452.0 | 55.6 | 188.7 | 46.6 |
| −2 1 4 | 2.0836 | 43.39 | 2 | 569.7 | 88.1 | 276.9 | 100.0 |
| 2 −3 1 | 2.0818 | 43.43 | 2 | 139.7 | 5.3 | 31.6 | 1.3 |
| 2 −2 3 | 2.0689 | 43.72 | 2 | 107.7 | 3.1 | 26.4 | 0.9 |
| 1 5 4 | 2.0607 | 43.90 | 2 | 126.2 | 4.2 | 26.0 | 0.9 |
| 3 3 4 | 1.9996 | 45.32 | 2 | 146.9 | 5.3 | 51.6 | 3.2 |
| 1 1 6 | 1.9972 | 45.37 | 2 | 162.8 | 6.5 | 38.8 | 1.8 |
| 3 −1 2 | 1.9907 | 45.53 | 2 | 97.9 | 2.3 | 54.6 | 3.6 |
| 3 4 0 | 1.9828 | 45.72 | 2 | 150.9 | 5.5 | 43.5 | 2.3 |
| −2 3 3 | 1.9812 | 45.76 | 2 | 172.0 | 7.1 | 36.3 | 1.6 |
| −2 2 4 | 1.9806 | 45.77 | 2 | 69.7 | 1.2 | 76.9 | 7.0 |
| −1 3 5 | 1.9723 | 45.98 | 2 | 87.1 | 1.8 | 53.0 | 3.3 |
| 1 3 −4 | 1.9459 | 46.64 | 2 | 111.6 | 2.9 | 25.6 | 0.8 |
| 3 4 4 | 1.9087 | 47.60 | 2 | 181.9 | 7.3 | 90.2 | 9.1 |
| 1 0 6 | 1.9045 | 47.72 | 2 | 141.1 | 4.4 | 67.0 | 5.0 |
| 3 1 −3 | 1.8777 | 48.44 | 2 | 149.7 | 4.7 | 61.1 | 4.0 |
| 1 −5 0 | 1.8596 | 48.94 | 2 | 194.7 | 7.8 | 48.2 | 2.5 |
| 2 −2 4 | 1.8568 | 49.02 | 2 | 187.2 | 7.2 | 166.9 | 29.5 |
| 2 6 2 | 1.8355 | 49.63 | 2 | 109.7 | 2.4 | 110.9 | 12.7 |
| −3 2 2 | 1.8176 | 50.15 | 2 | 152.6 | 4.6 | 104.9 | 11.2 |
| 1 0 −6 | 1.8167 | 50.18 | 2 | 65.9 | 0.8 | 78.8 | 6.3 |
| 0 6 2 | 1.8025 | 50.60 | 2 | 248.5 | 11.8 | 43.2 | 1.9 |
| 1 6 0 | 1.7990 | 50.70 | 2 | 53.7 | 0.6 | 85.1 | 7.2 |
| 3 −2 2 | 1.7927 | 50.90 | 2 | 77.9 | 1.1 | 58.4 | 3.4 |
| 1 6 4 | 1.7915 | 50.93 | 2 | 19.9 | 0.1 | 56.9 | 3.2 |
| 2 −4 1 | 1.7831 | 51.19 | 2 | 274.2 | 14.0 | 74.6 | 5.5 |
| −2 4 3 | 1.7659 | 51.72 | 2 | 293.1 | 15.7 | 58.6 | 3.3 |
| 2 5 −2 | 1.7493 | 52.25 | 2 | 244.8 | 10.7 | 49.1 | 2.3 |
| −1 5 4 | 1.7466 | 52.34 | 2 | 140.1 | 3.5 | 10.5 | 0.1 |
| 0 3 −5 | 1.7257 | 53.02 | 2 | 256.3 | 11.3 | 69.0 | 4.4 |
| 0 4 −4 | 1.7204 | 53.20 | 2 | 146.1 | 3.6 | 45.0 | 1.9 |
| 1 4 −4 | 1.7173 | 53.30 | 2 | 145.8 | 3.6 | 36.4 | 1.2 |
| −3 3 1 | 1.6992 | 53.92 | 2 | 145.3 | 3.5 | 28.7 | 0.7 |
| 2 2 −5 | 1.6963 | 54.01 | 2 | 246.6 | 10.0 | 38.0 | 1.3 |
| 4 1 −1 | 1.6933 | 54.12 | 2 | 263.3 | 11.4 | 46.3 | 1.9 |
| 2 5 6 | 1.6915 | 54.18 | 2 | 312.5 | 16.0 | 68.6 | 4.2 |
| 4 4 2 | 1.6835 | 54.46 | 2 | 270.3 | 11.8 | 59.2 | 3.1 |
| 0 3 7 | 1.6824 | 54.50 | 2 | 297.6 | 14.3 | 47.9 | 2.0 |
| 4 1 3 | 1.6808 | 54.55 | 2 | 292.4 | 13.8 | 69.1 | 4.2 |
| 3 6 3 | 1.6664 | 55.07 | 2 | 154.3 | 3.8 | 52.6 | 2.4 |
| 0 5 6 | 1.6578 | 55.38 | 2 | 183.2 | 5.2 | 78.1 | 5.3 |
| 2 2 7 | 1.6573 | 55.39 | 2 | 302.9 | 14.3 | 71.6 | 4.4 |
| 2 −3 4 | 1.6466 | 55.78 | 2 | 91.4 | 1.3 | 63.3 | 3.4 |
| 1 7 3 | 1.6063 | 57.31 | 2 | 159.9 | 3.7 | 30.4 | 0.8 |
| 0 6 −2 | 1.5522 | 59.51 | 2 | 246.3 | 8.0 | 109.4 | 9.3 |
| 0 6 6 | 1.5103 | 61.33 | 2 | 390.8 | 18.9 | 207.7 | 31.9 |
| 3 7 3 | 1.5003 | 61.79 | 2 | 151.9 | 2.8 | 57.3 | 2.4 |
| 4 −2 0 | 1.5001 | 61.79 | 2 | 318.1 | 12.3 | 145.2 | 15.4 |
| 0 1 8 | 1.4921 | 62.16 | 2 | 31.8 | 0.1 | 62.7 | 2.9 |
| 4 4 −2 | 1.4733 | 63.05 | 2 | 380.1 | 16.9 | 247.5 | 43.6 |
| 4 3 6 | 1.4513 | 64.11 | 2 | 58.6 | 0.4 | 81.0 | 4.5 |
| 0 0 8 | 1.4499 | 64.19 | 2 | 336.4 | 12.7 | 187.9 | 24.5 |
| 4 4 6 | 1.4392 | 64.72 | 2 | 354.4 | 13.8 | 187.1 | 24.0 |
| 4 2 6 | 1.4357 | 64.90 | 2 | 116.7 | 1.5 | 87.0 | 5.2 |
| 1 5 8 | 1.4231 | 65.54 | 2 | 103.5 | 1.1 | 66.9 | 3.0 |
| 1 8 3 | 1.4072 | 66.38 | 2 | 153.1 | 2.4 | 68.5 | 3.1 |
| 4 5 6 | 1.4013 | 66.69 | 2 | 53.1 | 0.3 | 89.2 | 5.2 |
| 5 3 0 | 1.3924 | 67.18 | 2 | 163.9 | 2.7 | 99.1 | 6.4 |
| 4 −3 0 | 1.3866 | 67.49 | 2 | 168.9 | 2.9 | 184.2 | 21.9 |
| 0 1 −8 | 1.3858 | 67.54 | 2 | 88.1 | 0.8 | 114.1 | 8.4 |
| 2 8 1 | 1.3798 | 67.87 | 2 | 185.3 | 3.4 | 51.0 | 1.7 |
| −1 7 4 | 1.3762 | 68.07 | 2 | 38.6 | 0.1 | 74.4 | 3.5 |
| 0 7 6 | 1.3718 | 68.32 | 2 | 106.6 | 1.1 | 131.9 | 11.0 |
| 2 8 5 | 1.3577 | 69.13 | 2 | 177.4 | 3.0 | 15.5 | 0.1 |
| 0 7 −2 | 1.3561 | 69.23 | 2 | 196.7 | 3.7 | 206.4 | 26.6 |
| 3 5 −4 | 1.3476 | 69.72 | 2 | 59.5 | 0.3 | 87.1 | 4.7 |
| 1 7 7 | 1.3476 | 69.73 | 2 | 166.8 | 2.6 | 73.9 | 3.4 |

## Limits

As a test, six supercells were drawn from the harmonic phonons' own distribution of displacements, with zero-point motion. This is the rms force that the harmonic constants miss in them, as a share of the whole, at the first of 100, 300 and 600 K where it passes 40%. The test's supercell is smaller than the phonons', and has harmonic constants of its own. A large share need not shift an element's mean frequency much.

| T (K) | All atoms of S57 | F | Mg | K | Zn | Sn |
| --- | --- | --- | --- | --- | --- | --- |
| 600 | 48% | 48% | 41% | 59% | 45% | 41% |

Texture, absorption, anomalous scattering and diffuse scattering are left out. In S57 48% of the rms force at 600 K isn't harmonic, so its values at that temperature and above are rough. No separate long-range electric term is added to the phonons, so the splitting of longitudinal from transverse optical modes is missing at Γ and rough near it.
